# Piezoelectricity, polarisation and second harmonics: K3RbV8Ag3AuO24, polymorph F1

The nominal charges in K3RbV8Ag3AuO24 are K +1, Rb +1, V +5, Ag +1, Au +1 and O -2.

Polymorph F1 of K3RbV8Ag3AuO24 has several orderings, and each that is calculated stands for those nearest to it. At 300 K, ordering F1-1 (C2) stands for 91% of the polymorph. Orderings that stand for the other 9% weren't taken further.

## Strained cells

The point group 2 has no inversion centre, so a strain can polarise the crystal. The relaxed cell was strained in each of the six ways, in both senses, with the atoms held at their fractional places. Each cell gave its polarisation as a Berry phase, its stress and its forces, in r²SCAN+rVV10 in our DFT code, on a mesh of 4×4×3 k-points. Shears are engineering strains, and a positive stress is a tension. The phases are along the cell's three vectors, in cycles, and only their changes mean anything. For each cell our DFT code printed the axis, the mesh, and the electronic, ionic and total phases, and returned the stress in GPa, as xx, yy, zz, yz, xz and xy, and the forces in eV/Å:

```
strain xx +1%
b1 4×4×3 -0.64059390 178.39136703 177.75077314
b2 4×4×3 0.64059390 181.60863297 182.24922686
b3 4×4×3 1.00000000 166.00000000 167.00000000
stress 2.9711 0.9171 0.6638 0.0000 0.3165 0.0000
O1 0.07984 -0.01202 -0.02141
O2 -0.06129 0.00519 0.00445
O3 0.06129 0.00519 -0.00445
O4 -0.07652 -0.01138 0.03786
O5 -0.57968 -0.04257 -0.06329
O6 0.61481 -0.07176 0.08931
O7 -0.61481 -0.07176 -0.08931
O8 0.52770 0.02080 0.10185
O9 -0.02135 -0.12001 -0.02167
O10 -0.22284 0.11551 0.01675
O11 0.22284 0.11551 -0.01675
O12 0.07597 -0.15926 0.02729
O13 0.07652 -0.01138 -0.03786
O14 -0.07948 0.00852 0.03460
O15 -0.07597 -0.15926 -0.02729
O16 0.03875 0.13287 0.02808
O17 -0.52770 0.02080 -0.10185
O18 0.53237 0.00340 0.10941
O19 0.07948 0.00852 -0.03460
O20 -0.07984 -0.01202 0.02141
O21 0.57968 -0.04257 0.06329
O22 -0.53237 0.00340 -0.10941
O23 -0.03875 0.13287 -0.02808
O24 0.02135 -0.12001 0.02167
K1 -0.00304 -0.01556 -0.00632
K2 0.00304 -0.01556 0.00632
K3 0.00000 0.02030 0.00000
V1 0.47093 0.13590 0.05231
V2 -0.52180 0.01180 -0.11982
V3 0.52180 0.01180 0.11982
V4 -0.45206 0.02964 -0.13640
V5 0.45206 0.02964 0.13640
V6 -0.43500 -0.06522 -0.13048
V7 0.43500 -0.06522 0.13048
V8 -0.47093 0.13590 -0.05231
Rb1 0.00000 0.01141 0.00000
Ag1 0.00728 0.04142 -0.00624
Ag2 -0.00728 0.04142 0.00624
Ag3 0.00000 -0.04111 0.00000
Au1 0.00000 -0.00520 0.00000

strain xx -1%
b1 4×4×3 -0.64223428 178.39136703 177.74913275
b2 4×4×3 0.64223428 181.60863297 182.25086725
b3 4×4×3 -1.00000000 166.00000000 165.00000000
stress -3.2270 -0.9699 -0.6928 0.0000 -0.3478 0.0000
O1 -0.08074 0.01547 0.02720
O2 0.05718 -0.00779 -0.00154
O3 -0.05718 -0.00779 0.00154
O4 0.07806 0.01483 -0.04192
O5 0.62822 0.04873 0.06885
O6 -0.66706 0.08118 -0.09840
O7 0.66706 0.08118 0.09840
O8 -0.57105 -0.02161 -0.11275
O9 0.01726 0.11799 0.02425
O10 0.26100 -0.11487 -0.01658
O11 -0.26100 -0.11487 0.01658
O12 -0.07385 0.16033 -0.02860
O13 -0.07806 0.01483 0.04192
O14 0.08004 -0.01001 -0.03639
O15 0.07385 0.16033 0.02860
O16 -0.03557 -0.13349 -0.02921
O17 0.57105 -0.02161 0.11275
O18 -0.57772 -0.00545 -0.12104
O19 -0.08004 -0.01001 0.03639
O20 0.08074 0.01547 -0.02720
O21 -0.62822 0.04873 -0.06885
O22 0.57772 -0.00545 0.12104
O23 0.03557 -0.13349 0.02921
O24 -0.01726 0.11799 -0.02425
K1 0.00382 0.01652 0.00615
K2 -0.00382 0.01652 -0.00615
K3 0.00000 -0.02146 0.00000
V1 -0.52310 -0.14249 -0.06027
V2 0.57262 -0.01888 0.13430
V3 -0.57262 -0.01888 -0.13430
V4 0.49646 -0.02698 0.15121
V5 -0.49646 -0.02698 -0.15121
V6 0.48070 0.06523 0.14346
V7 -0.48070 0.06523 -0.14346
V8 0.52310 -0.14249 0.06027
Rb1 0.00000 -0.01274 0.00000
Ag1 -0.00732 -0.04365 0.00442
Ag2 0.00732 -0.04365 -0.00442
Ag3 0.00000 0.04249 0.00000
Au1 0.00000 0.00159 0.00000

strain yy +1%
b1 4×4×3 -0.64363530 178.39136703 177.74773174
b2 4×4×3 0.64363530 181.60863297 182.25226826
b3 4×4×3 1.00000000 166.00000000 167.00000000
stress 0.9006 2.4213 0.7961 0.0000 0.0429 0.0000
O1 0.06898 0.02845 0.02096
O2 -0.07569 -0.00880 -0.02161
O3 0.07569 -0.00880 0.02161
O4 -0.06905 0.04812 -0.01833
O5 -0.06833 -0.04818 -0.02001
O6 0.05916 -0.02343 0.00669
O7 -0.05916 -0.02343 -0.00669
O8 0.04409 -0.01056 0.01072
O9 -0.10819 -0.50800 -0.10335
O10 0.05559 0.41960 0.04561
O11 -0.05559 0.41960 -0.04561
O12 0.16552 -0.44851 0.05855
O13 0.06905 0.04812 0.01833
O14 -0.06907 -0.05161 -0.02882
O15 -0.16552 -0.44851 -0.05855
O16 0.12859 0.48936 0.08839
O17 -0.04409 -0.01056 -0.01072
O18 0.04595 0.02680 0.01445
O19 0.06907 -0.05161 0.02882
O20 -0.06898 0.02845 -0.02096
O21 0.06833 -0.04818 0.02001
O22 -0.04595 0.02680 -0.01445
O23 -0.12859 0.48936 -0.08839
O24 0.10819 -0.50800 0.10335
K1 0.01457 -0.01315 -0.00472
K2 -0.01457 -0.01315 0.00472
K3 0.00000 0.01138 0.00000
V1 -0.15977 0.34210 -0.05648
V2 0.10100 -0.30095 0.04653
V3 -0.10100 -0.30095 -0.04653
V4 0.13077 0.39336 0.11680
V5 -0.13077 0.39336 -0.11680
V6 0.15443 -0.37205 0.09045
V7 -0.15443 -0.37205 -0.09045
V8 0.15977 0.34210 0.05648
Rb1 0.00000 0.01269 0.00000
Ag1 -0.00668 -0.01686 -0.00602
Ag2 0.00668 -0.01686 0.00602
Ag3 0.00000 0.01984 0.00000
Au1 0.00000 0.06464 0.00000

strain yy -1%
b1 4×4×3 -0.63926363 178.39136703 177.75210341
b2 4×4×3 0.63926363 181.60863297 182.24789659
b3 4×4×3 -1.00000000 166.00000000 165.00000000
stress -0.9872 -2.5808 -0.8327 0.0000 -0.0532 0.0000
O1 -0.07052 -0.02878 -0.01975
O2 0.07396 0.00714 0.02602
O3 -0.07396 0.00714 -0.02602
O4 0.07114 -0.04935 0.01993
O5 0.06255 0.05144 0.01894
O6 -0.06035 0.02679 -0.00568
O7 0.06035 0.02679 0.00568
O8 -0.03997 0.01102 -0.01026
O9 0.11767 0.54270 0.11607
O10 -0.06084 -0.45825 -0.05070
O11 0.06084 -0.45825 0.05070
O12 -0.17995 0.47529 -0.06464
O13 -0.07114 -0.04935 -0.01993
O14 0.07038 0.05469 0.03293
O15 0.17995 0.47529 0.06464
O16 -0.14051 -0.52290 -0.09761
O17 0.03997 0.01102 0.01026
O18 -0.04356 -0.02885 -0.01456
O19 -0.07038 0.05469 -0.03293
O20 0.07052 -0.02878 0.01975
O21 -0.06255 0.05144 -0.01894
O22 0.04356 -0.02885 0.01456
O23 0.14051 -0.52290 0.09761
O24 -0.11767 0.54270 -0.11607
K1 -0.01488 0.01522 0.00480
K2 0.01488 0.01522 -0.00480
K3 0.00000 -0.01300 0.00000
V1 0.17881 -0.37079 0.06238
V2 -0.10884 0.34016 -0.05174
V3 0.10884 0.34016 0.05174
V4 -0.14635 -0.43089 -0.13022
V5 0.14635 -0.43089 0.13022
V6 -0.17022 0.40604 -0.10306
V7 0.17022 0.40604 0.10306
V8 -0.17881 -0.37079 -0.06238
Rb1 0.00000 -0.01554 0.00000
Ag1 0.00807 0.01494 0.00441
Ag2 -0.00807 0.01494 -0.00441
Ag3 0.00000 -0.01882 0.00000
Au1 0.00000 -0.06385 0.00000

strain zz +1%
b1 4×4×3 -0.64151520 178.39136703 177.74985183
b2 4×4×3 0.64151520 181.60863297 182.25014817
b3 4×4×3 -1.00000000 166.00000000 165.00000000
stress 0.6462 0.7837 1.8558 0.0000 -0.0884 0.0000
O1 0.15107 0.02521 0.03421
O2 -0.15028 -0.01357 -0.05156
O3 0.15028 -0.01357 0.05156
O4 -0.14255 0.02665 -0.00306
O5 -0.02902 0.00483 -0.00081
O6 0.06580 -0.02258 0.00588
O7 -0.06580 -0.02258 -0.00588
O8 0.04982 0.00669 0.01175
O9 -0.01920 -0.05230 -0.02445
O10 0.00719 0.03868 0.02184
O11 -0.00719 0.03868 -0.02184
O12 0.02515 -0.03404 0.02503
O13 0.14255 0.02665 0.00306
O14 -0.14815 -0.03603 -0.02188
O15 -0.02515 -0.03404 -0.02503
O16 0.01637 0.04354 0.02015
O17 -0.04982 0.00669 -0.01175
O18 0.04982 -0.00056 0.01448
O19 0.14815 -0.03603 0.02188
O20 -0.15107 0.02521 -0.03421
O21 0.02902 0.00483 0.00081
O22 -0.04982 -0.00056 -0.01448
O23 -0.01637 0.04354 -0.02015
O24 0.01920 -0.05230 0.02445
K1 -0.01397 0.01011 0.00278
K2 0.01397 0.01011 -0.00278
K3 0.00000 -0.01719 0.00000
V1 -0.13467 -0.21592 -0.06955
V2 0.11888 0.22412 0.02771
V3 -0.11888 0.22412 -0.02771
V4 0.12110 -0.19331 0.02130
V5 -0.12110 -0.19331 -0.02130
V6 0.11923 0.19729 0.04219
V7 -0.11923 0.19729 -0.04219
V8 0.13467 -0.21592 0.06955
Rb1 0.00000 -0.01599 0.00000
Ag1 0.00785 -0.00261 -0.00835
Ag2 -0.00785 -0.00261 0.00835
Ag3 0.00000 -0.00274 0.00000
Au1 0.00000 0.02343 0.00000

strain zz -1%
b1 4×4×3 -0.64142683 178.39136703 177.74994021
b2 4×4×3 0.64142683 181.60863297 182.25005979
b3 4×4×3 1.00000000 166.00000000 167.00000000
stress -0.7110 -0.8457 -1.9567 0.0000 0.0885 0.0000
O1 -0.16269 -0.02797 -0.03704
O2 0.15797 0.01548 0.06210
O3 -0.15797 0.01548 -0.06210
O4 0.15364 -0.02830 0.00430
O5 0.02508 -0.00455 -0.00236
O6 -0.06589 0.02614 -0.00169
O7 0.06589 0.02614 0.00169
O8 -0.04615 -0.00668 -0.00715
O9 0.01729 0.04929 0.02626
O10 -0.00432 -0.03982 -0.02252
O11 0.00432 -0.03982 0.02252
O12 -0.02439 0.03188 -0.02535
O13 -0.15364 -0.02830 -0.00430
O14 0.15916 0.04076 0.02738
O15 0.02439 0.03188 0.02535
O16 -0.01466 -0.04233 -0.01978
O17 0.04615 -0.00668 0.00715
O18 -0.04834 -0.00031 -0.01054
O19 -0.15916 0.04076 -0.02738
O20 0.16269 -0.02797 0.03704
O21 -0.02508 -0.00455 0.00236
O22 0.04834 -0.00031 0.01054
O23 0.01466 -0.04233 0.01978
O24 -0.01729 0.04929 -0.02626
K1 0.01650 -0.00940 -0.00362
K2 -0.01650 -0.00940 0.00362
K3 0.00000 0.01727 0.00000
V1 0.14664 0.23472 0.07735
V2 -0.13036 -0.24275 -0.03304
V3 0.13036 -0.24275 0.03304
V4 -0.13498 0.21130 -0.02560
V5 0.13498 0.21130 0.02560
V6 -0.13067 -0.21588 -0.05114
V7 0.13067 -0.21588 0.05114
V8 -0.14664 0.23472 -0.07735
Rb1 0.00000 0.01493 0.00000
Ag1 -0.00794 0.00157 0.00686
Ag2 0.00794 0.00157 -0.00686
Ag3 0.00000 0.00365 0.00000
Au1 0.00000 -0.02220 0.00000

strain yz +2%
b1 4×4×3 -0.64141317 178.39136703 177.74995386
b2 4×4×3 0.64153895 181.60863297 182.25017192
b3 4×4×3 -0.99934076 166.00000000 165.00065924
stress -0.0249 -0.0248 -0.0486 1.4112 0.0055 0.0499
O1 0.14827 0.07429 0.05167
O2 -0.14995 -0.03945 -0.03704
O3 -0.16239 0.03841 -0.04546
O4 0.14697 -0.07416 0.05883
O5 -0.02033 -0.00960 0.02748
O6 -0.01535 0.01920 -0.04120
O7 -0.01652 -0.01489 -0.04475
O8 0.01181 0.01586 0.03683
O9 -0.05425 -0.18864 -0.08656
O10 0.01516 0.08722 0.04252
O11 0.01164 -0.08795 0.04033
O12 -0.04713 0.11078 -0.06046
O13 0.13253 0.06483 0.04932
O14 -0.13145 -0.09111 -0.06405
O15 -0.04795 -0.11102 -0.06183
O16 0.05275 0.15712 0.08066
O17 0.00817 -0.01652 0.03384
O18 0.00438 0.01594 -0.02857
O19 -0.14402 0.10216 -0.07776
O20 0.16216 -0.08042 0.05900
O21 -0.01629 0.00875 0.03076
O22 0.00250 -0.01568 -0.03123
O23 0.05268 -0.16054 0.07943
O24 -0.05376 0.19128 -0.08755
K1 0.03542 -0.01148 0.00277
K2 0.03506 0.00964 0.00235
K3 -0.04072 0.00082 -0.01738
V1 0.14622 -0.14642 -0.46536
V2 -0.06532 0.12046 0.50464
V3 -0.04929 -0.13838 0.51185
V4 0.12973 0.29757 -0.44242
V5 0.14852 -0.27966 -0.42940
V6 -0.16836 0.23161 0.43071
V7 -0.15126 -0.25168 0.44429
V8 0.12943 0.17094 -0.47055
Rb1 -0.03302 0.00021 -0.02192
Ag1 -0.02257 -0.00882 -0.01391
Ag2 -0.02221 0.00847 -0.01139
Ag3 0.02520 -0.00028 0.00658
Au1 0.01353 0.00105 0.04491

strain yz -2%
b1 4×4×3 -0.64153899 178.39136703 177.74982805
b2 4×4×3 0.64141318 181.60863297 182.25004614
b3 4×4×3 0.99934076 166.00000000 166.99934076
stress -0.0249 -0.0248 -0.0486 -1.4112 0.0055 -0.0499
O1 -0.16216 -0.08042 -0.05900
O2 0.16239 0.03841 0.04546
O3 0.14995 -0.03945 0.03704
O4 -0.13253 0.06483 -0.04932
O5 0.01629 0.00875 -0.03076
O6 0.01652 -0.01489 0.04475
O7 0.01535 0.01920 0.04120
O8 -0.00817 -0.01652 -0.03384
O9 0.05376 0.19128 0.08755
O10 -0.01164 -0.08795 -0.04033
O11 -0.01516 0.08722 -0.04252
O12 0.04795 -0.11102 0.06183
O13 -0.14697 -0.07416 -0.05883
O14 0.14402 0.10216 0.07776
O15 0.04713 0.11078 0.06046
O16 -0.05268 -0.16054 -0.07943
O17 -0.01181 0.01586 -0.03683
O18 -0.00250 -0.01568 0.03123
O19 0.13145 -0.09111 0.06405
O20 -0.14827 0.07429 -0.05167
O21 0.02033 -0.00960 -0.02748
O22 -0.00438 0.01594 0.02857
O23 -0.05275 0.15712 -0.08066
O24 0.05425 -0.18864 0.08656
K1 -0.03506 0.00964 -0.00235
K2 -0.03542 -0.01148 -0.00277
K3 0.04072 0.00082 0.01738
V1 -0.12943 0.17094 0.47055
V2 0.04929 -0.13838 -0.51185
V3 0.06532 0.12046 -0.50464
V4 -0.14852 -0.27966 0.42940
V5 -0.12973 0.29757 0.44242
V6 0.15126 -0.25168 -0.44429
V7 0.16836 0.23161 -0.43071
V8 -0.14622 -0.14642 0.46536
Rb1 0.03302 0.00021 0.02192
Ag1 0.02221 0.00847 0.01139
Ag2 0.02257 -0.00882 0.01391
Ag3 -0.02520 -0.00028 -0.00658
Au1 -0.01353 0.00105 -0.04491

strain xz +2%
b1 4×4×3 -0.64145355 178.39136703 177.74991348
b2 4×4×3 0.64145356 181.60863297 182.25008652
b3 4×4×3 1.00000000 166.00000000 167.00000000
stress 0.6346 0.0807 -0.2003 0.0000 0.9060 0.0000
O1 -0.08524 0.07878 0.17499
O2 0.02921 -0.07319 -0.15244
O3 -0.02921 -0.07319 0.15244
O4 0.10921 0.05992 -0.17068
O5 -0.15118 -0.02080 -0.07224
O6 0.24836 -0.02425 0.10564
O7 -0.24836 -0.02425 -0.10564
O8 0.25256 0.01006 0.10671
O9 -0.01729 -0.07377 -0.04072
O10 0.00223 0.03234 0.02717
O11 -0.00223 0.03234 -0.02717
O12 0.02852 -0.06422 0.04813
O13 -0.10921 0.05992 0.17068
O14 0.10623 -0.06003 -0.17458
O15 -0.02852 -0.06422 -0.04813
O16 0.02263 0.07690 0.03873
O17 -0.25256 0.01006 -0.10671
O18 0.25797 0.00765 0.10936
O19 -0.10623 -0.06003 0.17458
O20 0.08524 0.07878 -0.17499
O21 0.15118 -0.02080 0.07224
O22 -0.25797 0.00765 -0.10936
O23 -0.02263 0.07690 -0.03873
O24 0.01729 -0.07377 0.04072
K1 -0.01334 0.01676 -0.02982
K2 0.01334 0.01676 0.02982
K3 0.00000 -0.01601 0.00000
V1 0.15985 0.13801 -0.11090
V2 -0.33448 -0.05946 0.13541
V3 0.33448 -0.05946 -0.13541
V4 -0.33983 0.15170 0.13733
V5 0.33983 0.15170 -0.13733
V6 -0.33466 -0.17437 0.12202
V7 0.33466 -0.17437 -0.12202
V8 -0.15985 0.13801 0.11090
Rb1 0.00000 -0.01578 0.00000
Ag1 0.00190 0.00600 0.00461
Ag2 -0.00190 0.00600 -0.00461
Ag3 0.00000 -0.00999 0.00000
Au1 0.00000 -0.01436 0.00000

strain xz -2%
b1 4×4×3 -0.64145926 178.39136703 177.74990777
b2 4×4×3 0.64145926 181.60863297 182.25009223
b3 4×4×3 -1.00000000 166.00000000 165.00000000
stress -0.6913 -0.1107 0.1538 0.0000 -0.8965 0.0000
O1 0.07069 -0.07076 -0.16241
O2 -0.02402 0.06854 0.15358
O3 0.02402 0.06854 -0.15358
O4 -0.09549 -0.05204 0.16033
O5 0.14589 0.02347 0.06838
O6 -0.25453 0.02578 -0.09908
O7 0.25453 0.02578 0.09908
O8 -0.25844 -0.00847 -0.10257
O9 0.01733 0.07196 0.04212
O10 -0.00290 -0.03314 -0.02804
O11 0.00290 -0.03314 0.02804
O12 -0.02902 0.06249 -0.04812
O13 0.09549 -0.05204 -0.16033
O14 -0.09198 0.05363 0.16551
O15 0.02902 0.06249 0.04812
O16 -0.02289 -0.07696 -0.03798
O17 0.25844 -0.00847 0.10257
O18 -0.26468 -0.01025 -0.10645
O19 0.09198 0.05363 -0.16551
O20 -0.07069 -0.07076 0.16241
O21 -0.14589 0.02347 -0.06838
O22 0.26468 -0.01025 0.10645
O23 0.02289 -0.07696 0.03798
O24 -0.01733 0.07196 -0.04212
K1 0.01448 -0.01991 0.03178
K2 -0.01448 -0.01991 -0.03178
K3 0.00000 0.01863 0.00000
V1 -0.14580 -0.13393 0.10677
V2 0.32845 0.05124 -0.12862
V3 -0.32845 0.05124 0.12862
V4 0.33089 -0.14513 -0.12847
V5 -0.33089 -0.14513 0.12847
V6 0.32654 0.16792 -0.11539
V7 -0.32654 0.16792 0.11539
V8 0.14580 -0.13393 -0.10677
Rb1 0.00000 0.01910 0.00000
Ag1 -0.00250 -0.00697 -0.00806
Ag2 0.00250 -0.00697 0.00806
Ag3 0.00000 0.01046 0.00000
Au1 0.00000 0.01689 0.00000

strain xy +2%
b1 4×4×3 -0.64173621 178.39136703 177.74963082
b2 4×4×3 0.64121415 181.60863297 182.24984711
b3 4×4×3 -0.99978188 166.00000000 165.00021812
stress -0.0285 -0.0461 -0.0092 0.0499 -0.0006 1.1871
O1 -0.04830 0.12179 0.11797
O2 0.01409 -0.11158 -0.08735
O3 0.01572 0.10819 -0.08874
O4 -0.02807 -0.08599 0.06393
O5 -0.07349 -0.02999 -0.02528
O6 -0.12523 0.06770 -0.01198
O7 -0.12675 -0.06088 -0.01296
O8 0.04920 0.03795 -0.00029
O9 -0.13104 -0.24193 -0.05706
O10 0.04290 0.13433 0.01774
O11 0.04382 -0.13918 0.01967
O12 -0.21374 0.35119 -0.05799
O13 -0.03175 0.09004 0.06851
O14 0.03737 -0.10913 -0.09473
O15 -0.20621 -0.32905 -0.05195
O16 0.15650 0.27795 0.06148
O17 0.04150 -0.04026 -0.00105
O18 -0.00394 0.03061 0.00981
O19 0.03496 0.10743 -0.09233
O20 -0.04510 -0.11703 0.11137
O21 -0.06480 0.02852 -0.02525
O22 -0.01063 -0.02899 0.01004
O23 0.15721 -0.29121 0.06750
O24 -0.12917 0.24764 -0.06429
K1 0.01657 0.02178 0.03381
K2 0.01701 -0.01915 0.03338
K3 -0.01093 -0.00156 -0.04733
V1 0.21356 -0.43434 0.12914
V2 0.11903 0.19267 -0.04307
V3 0.12210 -0.19069 -0.04574
V4 -0.01022 0.29813 0.13499
V5 -0.00360 -0.30776 0.13544
V6 -0.06028 0.38474 -0.15213
V7 -0.05167 -0.37138 -0.14989
V8 0.19834 0.41183 0.12723
Rb1 -0.02691 -0.00119 -0.02801
Ag1 -0.00146 0.00271 -0.00982
Ag2 -0.00278 -0.00271 -0.00880
Ag3 0.00103 -0.00039 0.01475
Au1 0.12512 -0.00086 -0.00069

strain xy -2%
b1 4×4×3 -0.64121415 178.39136703 177.75015288
b2 4×4×3 0.64173628 181.60863297 182.25036924
b3 4×4×3 0.99978188 166.00000000 166.99978188
stress -0.0285 -0.0461 -0.0092 -0.0499 -0.0006 -1.1871
O1 0.04510 -0.11703 -0.11137
O2 -0.01572 0.10819 0.08874
O3 -0.01409 -0.11158 0.08735
O4 0.03174 0.09004 -0.06851
O5 0.06480 0.02852 0.02525
O6 0.12675 -0.06088 0.01296
O7 0.12523 0.06770 0.01198
O8 -0.04150 -0.04026 0.00105
O9 0.12917 0.24764 0.06429
O10 -0.04382 -0.13918 -0.01967
O11 -0.04290 0.13433 -0.01774
O12 0.20621 -0.32905 0.05195
O13 0.02807 -0.08599 -0.06393
O14 -0.03496 0.10743 0.09233
O15 0.21374 0.35119 0.05799
O16 -0.15721 -0.29121 -0.06750
O17 -0.04920 0.03795 0.00029
O18 0.01063 -0.02899 -0.01004
O19 -0.03737 -0.10913 0.09473
O20 0.04830 0.12179 -0.11797
O21 0.07349 -0.02999 0.02528
O22 0.00394 0.03061 -0.00981
O23 -0.15650 0.27795 -0.06148
O24 0.13104 -0.24193 0.05706
K1 -0.01701 -0.01915 -0.03338
K2 -0.01657 0.02178 -0.03381
K3 0.01093 -0.00156 0.04733
V1 -0.19834 0.41183 -0.12723
V2 -0.12210 -0.19069 0.04574
V3 -0.11903 0.19267 0.04307
V4 0.00360 -0.30776 -0.13544
V5 0.01022 0.29813 -0.13499
V6 0.05167 -0.37138 0.14989
V7 0.06028 0.38474 0.15213
V8 -0.21356 -0.43434 -0.12914
Rb1 0.02691 -0.00119 0.02801
Ag1 0.00278 -0.00271 0.00880
Ag2 0.00146 0.00271 0.00982
Ag3 -0.00103 -0.00039 -0.01475
Au1 -0.12512 -0.00086 0.00069
```

A change of one cycle is a polarisation of one electron's charge times that vector over the volume. For the strain yy the phases change by -0.00437, 0.00437, 0.00000 over 2%. Multiplying by the unstrained vectors, dividing by 593.33 Å³ and by the strain, and taking 1 e/Å² as 16.022 C/m² gives 0.000, 0.058, 0.000 C/m² along x, y and z. Here and below a 3×6 matrix has the polarisation along x, y and z as rows and the strains xx, yy, zz, yz, xz and xy as columns. With the atoms held, and averaged over the symmetry, the piezoelectric tensor e in C/m² is:

```
 0.000   0.000   0.000  -0.001   0.000  -0.004
-0.022   0.058   0.001   0.000   0.000   0.000
 0.000   0.000   0.000   0.010   0.000   0.003
```

Real atoms don't stay put. The strain's forces on them, Λ, shift them by Φ⁻¹Λ, where Φ is the force constants, and the Born charges turn those shifts into a polarisation. The shifts, in Å for a strain of 1, are the following for one atom of each site, along x, y and z:

| Site | xx | yy | zz | yz | xz | xy |
| --- | --- | --- | --- | --- | --- | --- |
| O1 | 1.28 0.07 -0.05 | 0.80 0.67 0.45 | 0.73 -0.44 -0.34 | 0.48 1.10 0.23 | -0.11 0.20 0.39 | -0.27 -0.09 -0.08 |
| O2 | -1.86 0.58 -0.04 | -1.57 0.52 -0.47 | -1.30 0.15 0.13 | -0.71 -1.05 0.00 | -0.08 -0.65 -0.36 | 0.56 -0.01 0.11 |
| O4 | -1.05 0.77 0.19 | -0.13 0.80 0.03 | -0.20 1.23 0.43 | 0.01 -0.45 0.39 | 0.01 -0.13 -0.47 | 0.09 0.04 -0.12 |
| O5 | -0.16 0.18 -0.81 | 0.88 0.25 -0.24 | 0.14 -1.13 -0.41 | 0.31 -0.20 0.65 | -0.11 0.20 -1.33 | -0.42 0.02 -0.78 |
| O6 | 1.19 -1.88 -0.75 | -0.36 -0.30 -1.37 | 0.22 0.88 -1.01 | -0.33 -0.55 -0.29 | -0.04 -0.46 1.27 | 0.36 0.63 0.45 |
| O8 | 1.27 1.03 -0.17 | 0.37 -0.56 -0.50 | 0.80 -0.26 -0.15 | 0.18 -0.35 -0.13 | -0.13 0.81 1.32 | -0.38 0.71 -0.02 |
| O9 | 1.22 -0.30 -0.70 | 1.23 -2.39 -1.50 | 1.05 -0.64 -1.21 | 0.46 -0.81 -1.74 | 0.20 0.31 0.00 | -1.57 0.44 0.16 |
| O10 | -2.05 0.71 -0.07 | -0.18 2.59 0.05 | -0.14 1.71 0.97 | -0.39 0.86 1.10 | -0.02 -0.59 0.90 | 1.63 -0.32 -0.03 |
| O12 | 1.58 0.09 -0.31 | 0.22 -1.57 0.48 | 0.41 -1.21 -0.25 | 1.31 1.25 -1.57 | -0.47 -0.04 1.03 | -1.85 -0.27 0.23 |
| O14 | -0.93 -0.80 0.09 | 0.12 -1.41 -0.24 | -0.10 -0.77 0.36 | -0.11 -0.96 -0.25 | -0.23 0.28 -0.47 | -0.20 0.28 0.01 |
| O16 | -0.51 -0.07 0.64 | -1.60 1.70 1.65 | -0.51 0.33 -0.06 | -0.90 1.09 1.64 | -0.05 0.06 0.37 | 1.41 -0.48 -0.08 |
| O18 | 0.95 -1.08 0.28 | -0.02 -0.62 0.10 | 0.34 0.08 1.02 | -0.08 -0.05 -0.25 | -0.10 -0.18 1.07 | 0.10 0.55 0.27 |
| K1 | 0.31 0.38 -0.62 | 2.06 -0.60 -0.89 | -0.25 -0.87 0.03 | 1.37 -0.41 0.77 | -0.91 0.92 -0.50 | -0.52 0.75 0.65 |
| K3 | 0.00 -0.54 0.00 | 0.00 -0.13 0.00 | 0.00 -0.09 0.00 | -1.03 0.00 -0.91 | 0.00 -0.69 0.00 | 0.40 0.00 -1.18 |
| V1 | 1.30 0.28 -0.19 | 0.80 0.13 0.27 | 0.21 -1.34 -0.73 | 0.38 0.79 -0.43 | -0.06 0.08 0.08 | -0.36 -0.33 -0.15 |
| V2 | -0.22 0.15 -0.17 | -0.40 0.84 -0.51 | 0.03 1.73 -0.13 | -0.46 -0.78 0.55 | -0.18 -0.53 0.04 | 0.59 0.43 0.06 |
| V4 | -0.10 0.17 -0.38 | 0.48 -0.86 -0.56 | 0.75 -0.70 -0.05 | 0.28 -0.68 -0.73 | -0.28 0.48 0.29 | -0.50 0.60 0.13 |
| V6 | -0.40 -0.51 -0.20 | 0.23 -0.05 -0.50 | 0.38 0.33 0.62 | -0.25 -0.81 0.59 | -0.27 -0.04 0.06 | 0.20 0.63 -0.01 |
| Rb1 | 0.00 -0.54 0.00 | 0.00 0.37 0.00 | 0.00 1.24 0.00 | -1.86 0.00 -0.35 | 0.00 -0.91 0.00 | 0.67 0.00 -0.99 |
| Ag1 | 1.06 0.62 -0.80 | 0.02 -0.52 -0.94 | 1.07 -0.62 -1.59 | 0.00 -0.34 -0.48 | -0.01 0.30 0.38 | -0.10 0.26 0.08 |
| Ag3 | 0.00 -1.45 0.00 | 0.00 -0.69 0.00 | 0.00 -0.14 0.00 | 0.09 0.00 -0.10 | 0.00 0.06 0.00 | -0.32 0.00 0.41 |
| Au1 | 0.00 1.78 0.00 | 0.00 3.22 0.00 | 0.00 2.09 0.00 | -0.36 0.00 1.28 | 0.00 -0.52 0.00 | 1.67 0.00 0.03 |

They add this to e, in C/m²:

```
 0.000   0.000   0.000  -0.011   0.000   0.064
 0.103  -0.002  -0.003   0.000   0.044   0.000
 0.000   0.000   0.000   0.002   0.000   0.015
```

So the whole tensor is:

```
 0.000   0.000   0.000  -0.012   0.000   0.060
 0.081   0.056  -0.002   0.000   0.044   0.000
 0.000   0.000   0.000   0.012   0.000   0.019
```

Its largest entry has a size of 0.08 ± 0.01 C/m². Worked out again, it changes by 0.001 with every frequency raised by 0.46%, as the tests moved the first frozen mode, with its noise added in quadrature; by 0.003 with the Born charges raised by the program's estimate of their error. In quadrature those give 0.003. With the field's response in HSE06 instead it is 0.09 C/m², which the error bar leaves out.

The same shifts lower the elastic constants by ΛᵀΦ⁻¹Λ/V, from a mean of 250.2 GPa for C₁₁, C₂₂ and C₃₃ with the atoms held to 72.5. At zero field, in GPa, they are:

```
66.2  38.3  29.1   0.0   0.9   0.0
38.3  55.1  24.8   0.0   2.3   0.0
29.1  24.8  96.2   0.0   1.2   0.0
 0.0   0.0   0.0  13.7   0.0  -0.9
 0.9   2.3   1.2   0.0  11.8   0.0
 0.0   0.0   0.0  -0.9   0.0  25.0
```

The response to a stress is d = e C⁻¹, in pC/N:

```
 0.00   0.00   0.00  -0.71   0.00   2.36
 1.28   0.22  -0.51   0.00   3.60   0.00
 0.00   0.00   0.00   0.94   0.00   0.78
```

Over all directions, the largest longitudinal coefficient, the charge on two faces for a force across them, is 1.8 ± 0.1 pC/N, along (0.74, 0.58, 0.33). Worked out again, it changes by 0.06 with every frequency raised by 0.46%, as the tests moved the first frozen mode, with its noise added in quadrature; by 0.05 with the Born charges raised by the program's estimate of their error. In quadrature those give 0.08. With the field's response in HSE06 instead it is 1.8 pC/N, which the error bar leaves out. The strained cells' mesh, cutoff and step weren't tested, and aren't in these error bars. In Kelvin's form, which doubles the shear constants, the lowest eigenvalue of the elastic constants is 21.0 GPa.

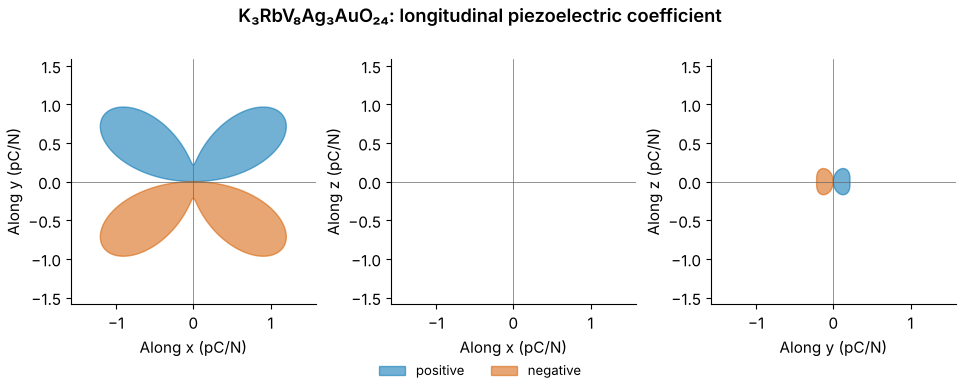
The longitudinal piezoelectric coefficient of ordering F1-1 (C2) in the three Cartesian planes. The distance from the centre is its size along that direction, and the colour its sign. A plane that looks empty has almost none.

## Polarisation

The point group 2 is polar. A polarisation has a meaning only against a non-polar reference, and the nearest centrosymmetric arrangement that was found in this cell needs an atom to move by 2.06 Å, so none is given.

## Second harmonics

Third-order perturbation theory in r²SCAN gives the electrons' static second-order susceptibility, half of which is the second-harmonic tensor. In pm/V, with the harmonic's polarisation as rows and the pump's pairs xx, yy, zz, yz, xz and xy as columns, it returned the susceptibility:

```
 0.0000   0.0000   0.0000   0.9929   0.0000  -6.7172
-6.7172  13.0120   0.2683   0.0000   0.9929   0.0000
 0.0000   0.0000   0.0000   0.2683   0.0000   0.9929
```

Halved and averaged over the symmetry, that is:

```
 0.000   0.000   0.000   0.496   0.000  -3.359
-3.359   6.506   0.134   0.000   0.496   0.000
 0.000   0.000   0.000   0.134   0.000   0.496
```

The largest static second-harmonic coefficient is d₂₂ = 6.51 ± 0.16 pm/V, and the root mean square for a powder is 3.15. That error bar is the program's own bound. These are the limits at long wavelength. The indices' dispersion, which decides whether the phases can be matched, isn't included.

These values belong to single orderings and aren't averaged. A disordered crystal that holds each ordering and its inverse equally has no net piezoelectricity, polarisation or second harmonic.

The error bars are numerical, and rounded up. They leave out the functional's own error, which is usually the larger, and all effects of temperature.

```
Our DFT code, r²SCAN+rVV10, the stress and forces of a strained cell: 40 atoms (C2 at rest), 4×4×3 k-points, 500 eV, 11 s (median of 12 runs) on one NVIDIA GB200 GPU
```

## Limits

All values are at 0 K, for a single domain.
